# Local structure and the atoms' vibrations: CeTm3Ga2, polymorph F1

CeTm3Ga2 is treated as an alloy, with no charges.

The phonons here are calculated in the learned interatomic potential that was used for the structure search.

Total scattering and X-ray absorption fine structure see distances between atoms, blurred by vibration. Neighbours tend to move together, so the blur is less than their separate motions would give. For two atoms joined by the unit vector d, the mean square relative displacement is σ² = d·U₁·d + d·U₂·d − 2⟨(d·u₁)(d·u₂)⟩, where U is an atom's own mean square displacement and the last term is summed over all the phonons with their phases.

Polymorph F1 is an ensemble of orderings. This covers ordering F1-1 (P2_1/m, 24 atoms) and ordering F1-50 (P1, 48 atoms), which stand for 64% and 35% of its weight at 300 K, each for itself and for any uncalculated orderings that are assigned to it.

## Ordering F1-1

The phonons are the learned potential's, from a supercell of 1632 atoms and a mesh of 16×8×6 wave vectors. Distances are those of its static structure, with no thermal expansion.

### Near contacts

Each row is a set of contacts that symmetry makes equal, in the first shell of its two elements. Two elements are listed if their shortest distance is within 1.25 times the larger of their nearest-neighbour distances. A shell ends at the widest gap in their distances that begins within 1.35 times the shortest. σ² is in Å². The last column is the share of the two atoms' separate motion at 300 K that their moving together removes.

| Pair | Length (Å) | In the primitive cell | σ² at 20 K | σ² at 100 K | σ² at 200 K | σ² at 300 K | σ² at 450 K | σ² at 600 K | Correlation |
| --- | --- | --- | --- | --- | --- | --- | --- | --- | --- |
| Ce–Ga | 3.097 | 4 | 0.0028 | 0.0042 | 0.0072 | 0.0104 | 0.0154 | 0.0205 | 53% |
| Ce–Ga | 3.111 | 2 | 0.0028 | 0.0043 | 0.0074 | 0.0107 | 0.0158 | 0.0210 | 55% |
| Ce–Ga | 3.166 | 4 | 0.0030 | 0.0048 | 0.0084 | 0.0123 | 0.0182 | 0.0241 | 44% |
| Ce–Ga | 3.169 | 2 | 0.0030 | 0.0050 | 0.0087 | 0.0127 | 0.0189 | 0.0250 | 44% |
| Ce–Ga | 3.241 | 2 | 0.0034 | 0.0059 | 0.0107 | 0.0156 | 0.0232 | 0.0309 | 54% |
| Ce–Ga | 3.477 | 2 | 0.0046 | 0.0110 | 0.0207 | 0.0307 | 0.0458 | 0.0610 | 10% |
| Ce–Ga | 3.502 | 4 | 0.0039 | 0.0078 | 0.0143 | 0.0211 | 0.0314 | 0.0417 | 8% |
| Tm–Ga | 2.888 | 2 | 0.0022 | 0.0030 | 0.0048 | 0.0069 | 0.0102 | 0.0135 | 63% |
| Tm–Ga | 2.957 | 4 | 0.0024 | 0.0035 | 0.0058 | 0.0084 | 0.0124 | 0.0165 | 55% |
| Tm–Ga | 2.972 | 2 | 0.0027 | 0.0041 | 0.0071 | 0.0103 | 0.0152 | 0.0202 | 69% |
| Tm–Ga | 2.981 | 2 | 0.0027 | 0.0043 | 0.0075 | 0.0109 | 0.0161 | 0.0214 | 63% |
| Tm–Ga | 2.997 | 4 | 0.0026 | 0.0040 | 0.0068 | 0.0099 | 0.0146 | 0.0194 | 51% |
| Tm–Ga | 3.012 | 2 | 0.0027 | 0.0041 | 0.0070 | 0.0102 | 0.0150 | 0.0200 | 53% |
| Tm–Ga | 3.021 | 4 | 0.0026 | 0.0040 | 0.0069 | 0.0100 | 0.0147 | 0.0196 | 48% |
| Tm–Ga | 3.024 | 2 | 0.0027 | 0.0041 | 0.0071 | 0.0103 | 0.0152 | 0.0202 | 48% |
| Tm–Ga | 3.027 | 4 | 0.0028 | 0.0044 | 0.0076 | 0.0111 | 0.0164 | 0.0218 | 50% |
| Tm–Ga | 3.038 | 4 | 0.0027 | 0.0043 | 0.0074 | 0.0108 | 0.0159 | 0.0211 | 51% |
| Tm–Ga | 3.046 | 2 | 0.0029 | 0.0046 | 0.0081 | 0.0118 | 0.0175 | 0.0233 | 45% |
| Tm–Ga | 3.049 | 4 | 0.0027 | 0.0042 | 0.0074 | 0.0107 | 0.0158 | 0.0210 | 45% |
| Tm–Ga | 3.066 | 2 | 0.0032 | 0.0054 | 0.0096 | 0.0140 | 0.0208 | 0.0276 | 59% |
| Tm–Ga | 3.136 | 2 | 0.0033 | 0.0059 | 0.0107 | 0.0158 | 0.0234 | 0.0311 | 28% |
| Tm–Ga | 3.171 | 2 | 0.0034 | 0.0065 | 0.0119 | 0.0175 | 0.0260 | 0.0346 | 25% |
| Tm–Ga | 3.232 | 4 | 0.0036 | 0.0071 | 0.0131 | 0.0193 | 0.0287 | 0.0382 | 18% |
| Tm–Ga | 3.314 | 4 | 0.0036 | 0.0071 | 0.0130 | 0.0192 | 0.0285 | 0.0379 | 12% |
| Tm–Ga | 3.392 | 2 | 0.0046 | 0.0117 | 0.0222 | 0.0330 | 0.0492 | 0.0656 | 1% |
| Tm–Ga | 3.441 | 4 | 0.0039 | 0.0085 | 0.0159 | 0.0235 | 0.0350 | 0.0466 | 0% |
| Tm–Ga | 3.609 | 2 | 0.0055 | 0.0145 | 0.0278 | 0.0414 | 0.0619 | 0.0824 | −16% |
| Tm–Ga | 3.786 | 2 | 0.0056 | 0.0158 | 0.0304 | 0.0452 | 0.0676 | 0.0900 | −23% |
| Ce–Ce | 3.107 | 4 | 0.0035 | 0.0081 | 0.0154 | 0.0228 | 0.0341 | 0.0453 | 20% |
| Ce–Ce | 3.590 | 2 | 0.0033 | 0.0071 | 0.0133 | 0.0197 | 0.0294 | 0.0392 | 43% |
| Ce–Tm | 3.464 | 2 | 0.0024 | 0.0046 | 0.0084 | 0.0124 | 0.0185 | 0.0246 | 35% |
| Ce–Tm | 3.501 | 2 | 0.0023 | 0.0040 | 0.0073 | 0.0107 | 0.0159 | 0.0212 | 35% |
| Ce–Tm | 3.577 | 2 | 0.0028 | 0.0059 | 0.0111 | 0.0165 | 0.0245 | 0.0326 | 32% |
| Ce–Tm | 3.585 | 2 | 0.0027 | 0.0055 | 0.0102 | 0.0151 | 0.0225 | 0.0299 | 39% |
| Ce–Tm | 3.599 | 2 | 0.0026 | 0.0053 | 0.0098 | 0.0145 | 0.0215 | 0.0287 | 34% |
| Ce–Tm | 3.599 | 2 | 0.0026 | 0.0053 | 0.0098 | 0.0145 | 0.0216 | 0.0287 | 29% |
| Ce–Tm | 3.612 | 4 | 0.0027 | 0.0053 | 0.0098 | 0.0145 | 0.0216 | 0.0287 | 37% |
| Ce–Tm | 3.725 | 4 | 0.0029 | 0.0064 | 0.0120 | 0.0177 | 0.0264 | 0.0352 | 25% |
| Tm–Tm | 3.280 | 4 | 0.0020 | 0.0035 | 0.0064 | 0.0094 | 0.0140 | 0.0186 | 59% |
| Tm–Tm | 3.283 | 4 | 0.0020 | 0.0036 | 0.0065 | 0.0095 | 0.0141 | 0.0188 | 56% |
| Tm–Tm | 3.350 | 2 | 0.0019 | 0.0033 | 0.0058 | 0.0086 | 0.0127 | 0.0169 | 43% |
| Tm–Tm | 3.386 | 2 | 0.0021 | 0.0037 | 0.0067 | 0.0099 | 0.0147 | 0.0196 | 41% |
| Tm–Tm | 3.405 | 4 | 0.0022 | 0.0042 | 0.0078 | 0.0115 | 0.0171 | 0.0227 | 52% |
| Tm–Tm | 3.419 | 2 | 0.0022 | 0.0043 | 0.0079 | 0.0117 | 0.0174 | 0.0231 | 45% |
| Tm–Tm | 3.434 | 4 | 0.0022 | 0.0041 | 0.0074 | 0.0109 | 0.0163 | 0.0217 | 45% |
| Tm–Tm | 3.470 | 2 | 0.0024 | 0.0048 | 0.0089 | 0.0131 | 0.0195 | 0.0259 | 43% |
| Tm–Tm | 3.477 | 2 | 0.0025 | 0.0055 | 0.0104 | 0.0154 | 0.0230 | 0.0306 | 42% |
| Tm–Tm | 3.482 | 2 | 0.0024 | 0.0049 | 0.0090 | 0.0133 | 0.0199 | 0.0264 | 39% |
| Tm–Tm | 3.484 | 4 | 0.0023 | 0.0045 | 0.0082 | 0.0121 | 0.0181 | 0.0240 | 39% |
| Tm–Tm | 3.497 | 4 | 0.0025 | 0.0054 | 0.0101 | 0.0149 | 0.0222 | 0.0296 | 44% |
| Tm–Tm | 3.573 | 2 | 0.0025 | 0.0051 | 0.0096 | 0.0141 | 0.0211 | 0.0280 | 33% |

Where a shell is narrow, a measurement sees its thermal σ² and the static variance of its lengths added together. By kind, and split at any gap of over 0.2 Å, these are:

| Pair | Contacts in the primitive cell | Mean length (Å) | Static variance (Å²) | Thermal σ² at 20 K (Å²) | At 300 K | Range of lengths (Å) | Range of σ² at 300 K |
| --- | --- | --- | --- | --- | --- | --- | --- |
| Ce–Ga from 3.10 Å | 14 | 3.150 | 0.0023 | 0.0030 | 0.0121 | 3.097 to 3.241 | 0.0104 to 0.0156 |
| Ce–Ga from 3.48 Å | 6 | 3.494 | 0.0001 | 0.0041 | 0.0243 | 3.477 to 3.502 | 0.0211 to 0.0307 |
| Tm–Ga | 60 | 3.141 | 0.0440 | 0.0032 | 0.0158 | 2.888 to 3.786 | 0.0069 to 0.0452 |
| Ce–Ce from 3.11 Å | 4 | 3.107 | 0.0000 | 0.0035 | 0.0228 | 3.107 to 3.107 | 0.0228 to 0.0228 |
| Ce–Ce from 3.59 Å | 2 | 3.590 | 0.0000 | 0.0033 | 0.0197 | 3.590 to 3.590 | 0.0197 to 0.0197 |
| Ce–Tm | 20 | 3.600 | 0.0061 | 0.0027 | 0.0148 | 3.464 to 3.725 | 0.0107 to 0.0177 |
| Tm–Tm | 38 | 3.417 | 0.0072 | 0.0022 | 0.0117 | 3.280 to 3.573 | 0.0086 to 0.0154 |

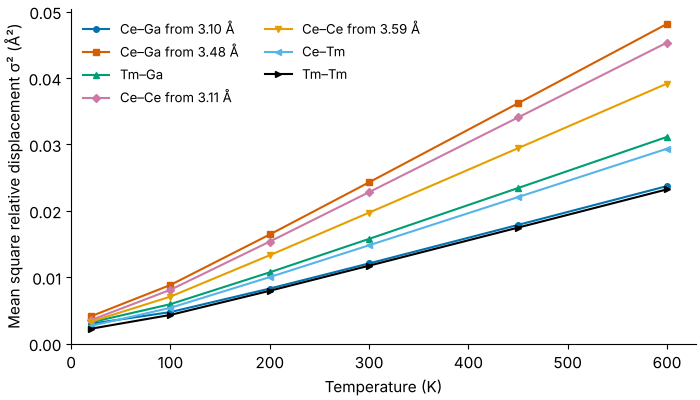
The mean σ² of each kind of near contact in ordering F1-1. A stiff bond has a small value that rises slowly.

### Pair distribution

Every pair within 13.5 Å adds a Gaussian of variance σ² at its distance. With ρᵢⱼ(r) the pairs of two elements per Å and per atom, each counted from both of its atoms, ρ the atoms per Å³ and w an element's weight, G(r) = Σ wᵢ·wⱼ·ρᵢⱼ(r)/(⟨w⟩²·r) − 4πr·ρ. Here ρ = 1/24.612. For X-rays w is taken as the atomic number, and for neutrons it is the natural element's scattering length in pymatgen's table. At 300 K, in 1/Å²:

| r (Å) | X-rays | neutrons |
| --- | --- | --- |
| 1.20 | −0.61 | −0.61 |
| 1.30 | −0.66 | −0.66 |
| 1.40 | −0.71 | −0.71 |
| 1.50 | −0.77 | −0.77 |
| 1.60 | −0.82 | −0.82 |
| 1.70 | −0.87 | −0.87 |
| 1.80 | −0.92 | −0.92 |
| 1.90 | −0.97 | −0.97 |
| 2.00 | −1.02 | −1.02 |
| 2.10 | −1.07 | −1.07 |
| 2.20 | −1.12 | −1.12 |
| 2.30 | −1.17 | −1.17 |
| 2.40 | −1.23 | −1.23 |
| 2.50 | −1.28 | −1.28 |
| 2.60 | −1.32 | −1.32 |
| 2.70 | −1.32 | −1.29 |
| 2.80 | −0.88 | −0.62 |
| 2.90 | 0.57 | 1.55 |
| 3.00 | 2.08 | 3.69 |
| 3.10 | 2.12 | 3.36 |
| 3.20 | 2.03 | 2.32 |
| 3.30 | 3.10 | 2.47 |
| 3.40 | 4.18 | 2.88 |
| 3.50 | 3.92 | 2.40 |
| 3.60 | 2.18 | 1.00 |
| 3.70 | 0.24 | −0.38 |
| 3.80 | −1.02 | −1.18 |
| 3.90 | −1.60 | −1.46 |
| 4.00 | −1.77 | −1.43 |
| 4.10 | −1.75 | −1.28 |
| 4.20 | −1.63 | −1.12 |
| 4.30 | −1.47 | −1.06 |
| 4.40 | −1.27 | −1.12 |
| 4.50 | −1.03 | −1.19 |
| 4.60 | −0.66 | −1.01 |
| 4.70 | −0.21 | −0.49 |
| 4.80 | −0.07 | −0.12 |
| 4.90 | −0.52 | −0.41 |
| 5.00 | −1.15 | −1.07 |
| 5.10 | −1.39 | −1.43 |
| 5.20 | −1.01 | −1.11 |
| 5.30 | −0.27 | −0.32 |
| 5.40 | 0.31 | 0.44 |
| 5.50 | 0.52 | 1.02 |
| 5.60 | 0.71 | 1.53 |
| 5.70 | 1.21 | 1.84 |
| 5.80 | 2.13 | 1.97 |
| 5.90 | 2.96 | 2.08 |
| 6.00 | 2.73 | 1.81 |
| 6.10 | 1.40 | 1.03 |
| 6.20 | 0.07 | 0.29 |
| 6.30 | −0.52 | 0.01 |
| 6.40 | −0.42 | 0.11 |
| 6.50 | 0.12 | 0.35 |
| 6.60 | 0.49 | 0.33 |
| 6.70 | 0.23 | −0.15 |
| 6.80 | −0.46 | −0.84 |
| 6.90 | −1.25 | −1.54 |
| 7.00 | −1.97 | −2.16 |
| 7.10 | −2.43 | −2.50 |
| 7.20 | −2.40 | −2.33 |
| 7.30 | −1.75 | −1.54 |
| 7.40 | −0.60 | −0.41 |
| 7.50 | 0.57 | 0.47 |
| 7.60 | 1.15 | 0.72 |
| 7.70 | 0.86 | 0.44 |
| 7.80 | 0.12 | 0.10 |
| 7.90 | −0.27 | 0.19 |
| 8.00 | 0.03 | 0.75 |

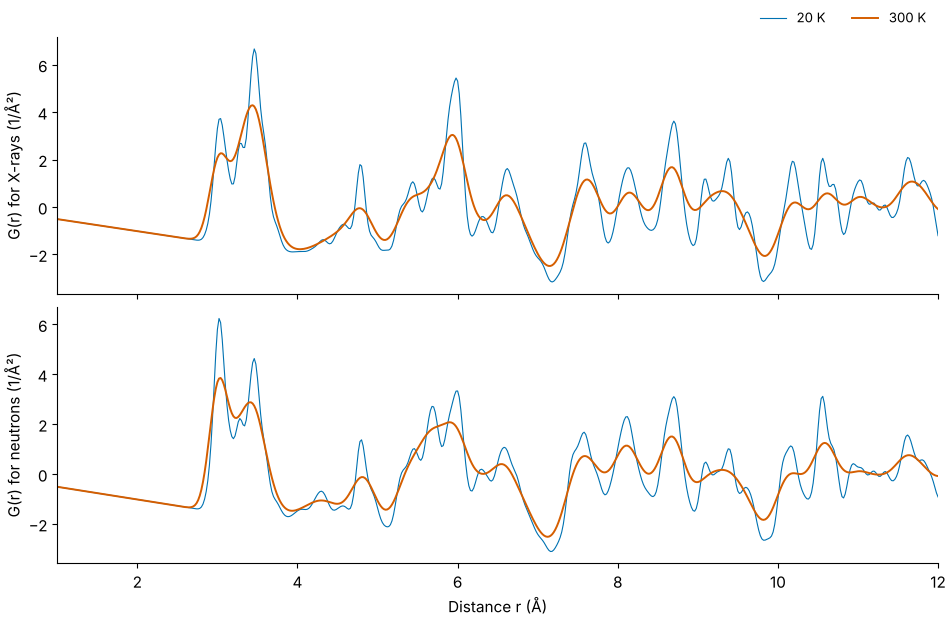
The reduced pair distribution function of ordering F1-1 at 20 and 300 K, weighted for X-rays and for neutrons. The peaks' widths come from harmonic vibration alone, with no instrument's blur.

### Kinetic energies and isotopes

An atom's kinetic energy K is half of its share of every mode's energy, and its mean force constant is its mass times its mean square angular frequency. K exceeds the classical 3kT/2 by an amount that, when hot, goes as the force constant over the mass, so among one element's sites the stiffest draws the heavy isotopes most. Modes too soft to count elsewhere are given their classical energy here. For a nominal isotope one unit heavier than the element's mean mass m, whether or not it has one, ln β = (K/kT − 3/2)/(m + 1), to first order in the mass. For the first site below at 300 K that is (40.121/25.852 − 1.5)/(69.72 + 1) = 0.73×10⁻³. Between two phases at equilibrium the difference of their 1000 ln β is the vibrational part of the fractionation, per thousand. In the heaviest elements the nucleus's size matters more.

| Element | Atoms | Nearest neighbour (Å) | K at 20 K (meV) | K at 300 K | K at 600 K | Force constant (N/m) | 1000 ln β at 300 K | At 600 K |
| --- | --- | --- | --- | --- | --- | --- | --- | --- |
| Ga | 2 | 2.957 | 12.133 | 40.121 | 78.232 | 75 | 0.73 | 0.18 |
| Ga | 2 | 2.981 | 12.095 | 40.099 | 78.220 | 74 | 0.72 | 0.18 |
| Ga | 2 | 2.888 | 12.068 | 40.118 | 78.230 | 75 | 0.73 | 0.18 |
| Ga | 2 | 2.972 | 12.203 | 40.126 | 78.234 | 75 | 0.74 | 0.19 |
| Ce | 2 | 3.097 | 7.899 | 39.357 | 77.846 | 65 | 0.16 | 0.04 |
| Ce | 2 | 3.107 | 7.017 | 39.242 | 77.789 | 52 | 0.13 | 0.03 |
| Tm | 2 | 3.021 | 7.915 | 39.379 | 77.858 | 81 | 0.14 | 0.03 |
| Tm | 2 | 2.997 | 8.229 | 39.409 | 77.872 | 85 | 0.14 | 0.04 |
| Tm | 2 | 3.038 | 8.220 | 39.404 | 77.870 | 84 | 0.14 | 0.04 |
| Tm | 2 | 2.981 | 7.887 | 39.378 | 77.857 | 81 | 0.14 | 0.03 |
| Tm | 2 | 3.027 | 8.229 | 39.413 | 77.875 | 85 | 0.14 | 0.04 |
| Tm | 2 | 2.888 | 8.326 | 39.464 | 77.901 | 92 | 0.16 | 0.04 |

## Ordering F1-50

The phonons are the learned potential's, from a supercell of 1680 atoms and a mesh of 8×8×6 wave vectors. Distances are those of its static structure, with no thermal expansion.

### Near contacts

Each row is a set of contacts that symmetry makes equal, in the first shell of its two elements. Two elements are listed if their shortest distance is within 1.25 times the larger of their nearest-neighbour distances. A shell ends at the widest gap in their distances that begins within 1.35 times the shortest. σ² is in Å². The last column is the share of the two atoms' separate motion at 300 K that their moving together removes.

| Pair | Length (Å) | In the primitive cell | σ² at 20 K | σ² at 100 K | σ² at 200 K | σ² at 300 K | σ² at 450 K | σ² at 600 K | Correlation |
| --- | --- | --- | --- | --- | --- | --- | --- | --- | --- |
| Ce–Ga | 3.061 | 1 | 0.0026 | 0.0036 | 0.0061 | 0.0088 | 0.0129 | 0.0171 | 58% |
| Ce–Ga | 3.061 | 1 | 0.0027 | 0.0038 | 0.0064 | 0.0092 | 0.0136 | 0.0180 | 62% |
| Ce–Ga | 3.078 | 1 | 0.0028 | 0.0040 | 0.0067 | 0.0098 | 0.0144 | 0.0191 | 59% |
| Ce–Ga | 3.081 | 1 | 0.0027 | 0.0038 | 0.0065 | 0.0094 | 0.0139 | 0.0184 | 56% |
| Ce–Ga | 3.082 | 1 | 0.0027 | 0.0039 | 0.0066 | 0.0096 | 0.0141 | 0.0187 | 57% |
| Ce–Ga | 3.083 | 1 | 0.0027 | 0.0038 | 0.0064 | 0.0093 | 0.0137 | 0.0181 | 54% |
| Ce–Ga | 3.097 | 1 | 0.0028 | 0.0041 | 0.0069 | 0.0101 | 0.0149 | 0.0197 | 56% |
| Ce–Ga | 3.098 | 1 | 0.0028 | 0.0042 | 0.0071 | 0.0104 | 0.0153 | 0.0203 | 52% |
| Ce–Ga | 3.099 | 1 | 0.0028 | 0.0041 | 0.0071 | 0.0103 | 0.0152 | 0.0201 | 52% |
| Ce–Ga | 3.105 | 1 | 0.0028 | 0.0042 | 0.0071 | 0.0103 | 0.0153 | 0.0202 | 56% |
| Ce–Ga | 3.126 | 1 | 0.0029 | 0.0045 | 0.0078 | 0.0114 | 0.0168 | 0.0223 | 55% |
| Ce–Ga | 3.126 | 1 | 0.0028 | 0.0043 | 0.0074 | 0.0108 | 0.0159 | 0.0211 | 51% |
| Ce–Ga | 3.133 | 1 | 0.0028 | 0.0043 | 0.0074 | 0.0107 | 0.0158 | 0.0210 | 47% |
| Ce–Ga | 3.138 | 1 | 0.0028 | 0.0042 | 0.0072 | 0.0104 | 0.0154 | 0.0204 | 49% |
| Ce–Ga | 3.141 | 1 | 0.0028 | 0.0043 | 0.0074 | 0.0108 | 0.0160 | 0.0212 | 46% |
| Ce–Ga | 3.143 | 1 | 0.0031 | 0.0051 | 0.0090 | 0.0131 | 0.0194 | 0.0257 | 59% |
| Ce–Ga | 3.149 | 1 | 0.0029 | 0.0044 | 0.0077 | 0.0111 | 0.0165 | 0.0219 | 50% |
| Ce–Ga | 3.166 | 1 | 0.0030 | 0.0048 | 0.0083 | 0.0121 | 0.0179 | 0.0238 | 46% |
| Ce–Ga | 3.170 | 1 | 0.0030 | 0.0048 | 0.0084 | 0.0122 | 0.0180 | 0.0239 | 45% |
| Ce–Ga | 3.171 | 1 | 0.0030 | 0.0047 | 0.0081 | 0.0119 | 0.0176 | 0.0233 | 48% |
| Ce–Ga | 3.173 | 1 | 0.0031 | 0.0050 | 0.0088 | 0.0129 | 0.0191 | 0.0253 | 55% |
| Ce–Ga | 3.173 | 1 | 0.0031 | 0.0050 | 0.0088 | 0.0129 | 0.0191 | 0.0253 | 43% |
| Ce–Ga | 3.177 | 1 | 0.0029 | 0.0046 | 0.0079 | 0.0115 | 0.0171 | 0.0227 | 46% |
| Ce–Ga | 3.178 | 1 | 0.0031 | 0.0050 | 0.0089 | 0.0130 | 0.0192 | 0.0255 | 43% |
| Ce–Ga | 3.184 | 1 | 0.0030 | 0.0048 | 0.0085 | 0.0124 | 0.0183 | 0.0243 | 42% |
| Ce–Ga | 3.188 | 1 | 0.0032 | 0.0054 | 0.0096 | 0.0141 | 0.0209 | 0.0277 | 38% |
| Ce–Ga | 3.192 | 1 | 0.0033 | 0.0054 | 0.0097 | 0.0141 | 0.0210 | 0.0279 | 61% |
| Ce–Ga | 3.207 | 1 | 0.0034 | 0.0059 | 0.0106 | 0.0156 | 0.0231 | 0.0307 | 58% |
| Ce–Ga | 3.397 | 1 | 0.0041 | 0.0089 | 0.0165 | 0.0244 | 0.0363 | 0.0483 | 18% |
| Ce–Ga | 3.423 | 1 | 0.0045 | 0.0105 | 0.0198 | 0.0294 | 0.0438 | 0.0583 | 14% |
| Ce–Ga | 3.448 | 1 | 0.0040 | 0.0083 | 0.0155 | 0.0228 | 0.0340 | 0.0453 | 7% |
| Ce–Ga | 3.465 | 1 | 0.0039 | 0.0080 | 0.0147 | 0.0217 | 0.0324 | 0.0430 | 8% |
| Ce–Ga | 3.503 | 1 | 0.0047 | 0.0112 | 0.0211 | 0.0312 | 0.0466 | 0.0621 | 6% |
| Ce–Ga | 3.505 | 1 | 0.0038 | 0.0075 | 0.0138 | 0.0203 | 0.0303 | 0.0402 | 9% |
| Ce–Ga | 3.506 | 1 | 0.0037 | 0.0071 | 0.0131 | 0.0193 | 0.0286 | 0.0381 | 14% |
| Ce–Ga | 3.515 | 1 | 0.0037 | 0.0073 | 0.0133 | 0.0196 | 0.0292 | 0.0388 | 9% |
| Ce–Ga | 3.526 | 1 | 0.0038 | 0.0076 | 0.0140 | 0.0207 | 0.0308 | 0.0410 | 8% |
| Ce–Ga | 3.527 | 1 | 0.0038 | 0.0077 | 0.0142 | 0.0209 | 0.0311 | 0.0413 | 11% |
| Ce–Ga | 3.539 | 1 | 0.0037 | 0.0073 | 0.0134 | 0.0197 | 0.0294 | 0.0390 | 11% |
| Ce–Ga | 3.543 | 1 | 0.0049 | 0.0121 | 0.0231 | 0.0342 | 0.0511 | 0.0680 | 8% |
| Tm–Ga | 2.898 | 1 | 0.0022 | 0.0030 | 0.0049 | 0.0070 | 0.0103 | 0.0136 | 61% |
| Tm–Ga | 2.918 | 1 | 0.0023 | 0.0032 | 0.0052 | 0.0075 | 0.0111 | 0.0147 | 61% |
| Tm–Ga | 2.919 | 1 | 0.0024 | 0.0032 | 0.0053 | 0.0077 | 0.0113 | 0.0149 | 63% |
| Tm–Ga | 2.919 | 1 | 0.0023 | 0.0032 | 0.0052 | 0.0075 | 0.0111 | 0.0147 | 61% |
| Tm–Ga | 2.939 | 1 | 0.0024 | 0.0033 | 0.0055 | 0.0080 | 0.0118 | 0.0156 | 57% |
| Tm–Ga | 2.943 | 1 | 0.0024 | 0.0035 | 0.0058 | 0.0084 | 0.0123 | 0.0163 | 58% |
| Tm–Ga | 2.953 | 1 | 0.0024 | 0.0034 | 0.0058 | 0.0083 | 0.0123 | 0.0163 | 56% |
| Tm–Ga | 2.958 | 1 | 0.0024 | 0.0035 | 0.0059 | 0.0085 | 0.0126 | 0.0167 | 56% |
| Tm–Ga | 2.960 | 1 | 0.0025 | 0.0035 | 0.0060 | 0.0086 | 0.0127 | 0.0168 | 55% |
| Tm–Ga | 2.971 | 1 | 0.0027 | 0.0042 | 0.0072 | 0.0104 | 0.0154 | 0.0204 | 64% |
| Tm–Ga | 2.975 | 1 | 0.0027 | 0.0041 | 0.0070 | 0.0102 | 0.0150 | 0.0199 | 69% |
| Tm–Ga | 2.977 | 1 | 0.0025 | 0.0036 | 0.0061 | 0.0089 | 0.0131 | 0.0174 | 54% |
| Tm–Ga | 2.978 | 1 | 0.0027 | 0.0042 | 0.0073 | 0.0106 | 0.0156 | 0.0208 | 65% |
| Tm–Ga | 2.979 | 1 | 0.0025 | 0.0037 | 0.0062 | 0.0090 | 0.0133 | 0.0176 | 53% |
| Tm–Ga | 2.979 | 1 | 0.0025 | 0.0037 | 0.0063 | 0.0091 | 0.0134 | 0.0178 | 54% |
| Tm–Ga | 2.980 | 1 | 0.0025 | 0.0037 | 0.0062 | 0.0090 | 0.0133 | 0.0177 | 53% |
| Tm–Ga | 2.981 | 1 | 0.0025 | 0.0036 | 0.0061 | 0.0089 | 0.0131 | 0.0173 | 53% |
| Tm–Ga | 2.989 | 1 | 0.0026 | 0.0039 | 0.0066 | 0.0096 | 0.0142 | 0.0188 | 54% |
| Tm–Ga | 2.989 | 1 | 0.0026 | 0.0039 | 0.0067 | 0.0098 | 0.0144 | 0.0191 | 55% |
| Tm–Ga | 2.991 | 1 | 0.0025 | 0.0037 | 0.0062 | 0.0090 | 0.0133 | 0.0176 | 53% |
| Tm–Ga | 2.992 | 1 | 0.0026 | 0.0039 | 0.0068 | 0.0098 | 0.0145 | 0.0192 | 56% |
| Tm–Ga | 2.992 | 1 | 0.0025 | 0.0037 | 0.0063 | 0.0091 | 0.0135 | 0.0179 | 53% |
| Tm–Ga | 2.992 | 1 | 0.0026 | 0.0039 | 0.0067 | 0.0097 | 0.0143 | 0.0190 | 57% |
| Tm–Ga | 2.992 | 1 | 0.0028 | 0.0045 | 0.0078 | 0.0114 | 0.0168 | 0.0223 | 71% |
| Tm–Ga | 2.992 | 1 | 0.0026 | 0.0038 | 0.0065 | 0.0094 | 0.0139 | 0.0184 | 55% |
| Tm–Ga | 2.994 | 1 | 0.0026 | 0.0038 | 0.0065 | 0.0094 | 0.0139 | 0.0184 | 53% |
| Tm–Ga | 2.996 | 1 | 0.0026 | 0.0039 | 0.0068 | 0.0098 | 0.0145 | 0.0192 | 57% |
| Tm–Ga | 2.997 | 1 | 0.0027 | 0.0040 | 0.0069 | 0.0101 | 0.0149 | 0.0197 | 54% |
| Tm–Ga | 2.997 | 1 | 0.0026 | 0.0038 | 0.0065 | 0.0094 | 0.0139 | 0.0184 | 54% |
| Tm–Ga | 3.000 | 1 | 0.0027 | 0.0040 | 0.0069 | 0.0101 | 0.0149 | 0.0197 | 53% |
| Tm–Ga | 3.000 | 1 | 0.0026 | 0.0040 | 0.0068 | 0.0099 | 0.0146 | 0.0194 | 54% |
| Tm–Ga | 3.001 | 1 | 0.0026 | 0.0039 | 0.0068 | 0.0098 | 0.0145 | 0.0192 | 54% |
| Tm–Ga | 3.010 | 1 | 0.0029 | 0.0047 | 0.0083 | 0.0121 | 0.0180 | 0.0239 | 68% |
| Tm–Ga | 3.010 | 1 | 0.0026 | 0.0039 | 0.0066 | 0.0096 | 0.0142 | 0.0188 | 50% |
| Tm–Ga | 3.015 | 1 | 0.0028 | 0.0044 | 0.0077 | 0.0111 | 0.0165 | 0.0219 | 49% |
| Tm–Ga | 3.016 | 1 | 0.0027 | 0.0041 | 0.0071 | 0.0103 | 0.0152 | 0.0202 | 48% |
| Tm–Ga | 3.016 | 1 | 0.0028 | 0.0044 | 0.0077 | 0.0112 | 0.0166 | 0.0220 | 54% |
| Tm–Ga | 3.017 | 1 | 0.0026 | 0.0039 | 0.0067 | 0.0098 | 0.0144 | 0.0191 | 50% |
| Tm–Ga | 3.019 | 1 | 0.0027 | 0.0043 | 0.0075 | 0.0109 | 0.0161 | 0.0213 | 50% |
| Tm–Ga | 3.020 | 1 | 0.0027 | 0.0043 | 0.0074 | 0.0107 | 0.0159 | 0.0210 | 54% |
| Tm–Ga | 3.020 | 1 | 0.0026 | 0.0040 | 0.0069 | 0.0100 | 0.0147 | 0.0195 | 48% |
| Tm–Ga | 3.021 | 1 | 0.0028 | 0.0045 | 0.0078 | 0.0113 | 0.0168 | 0.0222 | 48% |
| Tm–Ga | 3.023 | 1 | 0.0028 | 0.0042 | 0.0072 | 0.0105 | 0.0156 | 0.0206 | 52% |
| Tm–Ga | 3.026 | 1 | 0.0030 | 0.0049 | 0.0086 | 0.0126 | 0.0186 | 0.0247 | 66% |
| Tm–Ga | 3.028 | 1 | 0.0027 | 0.0042 | 0.0074 | 0.0107 | 0.0158 | 0.0210 | 52% |
| Tm–Ga | 3.029 | 1 | 0.0028 | 0.0043 | 0.0075 | 0.0110 | 0.0162 | 0.0215 | 54% |
| Tm–Ga | 3.029 | 1 | 0.0028 | 0.0043 | 0.0075 | 0.0110 | 0.0162 | 0.0215 | 52% |
| Tm–Ga | 3.030 | 1 | 0.0029 | 0.0045 | 0.0079 | 0.0115 | 0.0171 | 0.0227 | 47% |
| Tm–Ga | 3.031 | 1 | 0.0027 | 0.0041 | 0.0071 | 0.0103 | 0.0152 | 0.0201 | 48% |
| Tm–Ga | 3.036 | 1 | 0.0028 | 0.0044 | 0.0077 | 0.0112 | 0.0165 | 0.0220 | 51% |
| Tm–Ga | 3.036 | 1 | 0.0030 | 0.0050 | 0.0088 | 0.0128 | 0.0190 | 0.0252 | 66% |
| Tm–Ga | 3.036 | 1 | 0.0028 | 0.0043 | 0.0075 | 0.0110 | 0.0162 | 0.0215 | 52% |
| Tm–Ga | 3.039 | 1 | 0.0027 | 0.0042 | 0.0073 | 0.0107 | 0.0158 | 0.0209 | 47% |
| Tm–Ga | 3.039 | 1 | 0.0029 | 0.0044 | 0.0076 | 0.0111 | 0.0165 | 0.0218 | 53% |
| Tm–Ga | 3.041 | 1 | 0.0029 | 0.0047 | 0.0082 | 0.0119 | 0.0176 | 0.0234 | 49% |
| Tm–Ga | 3.041 | 1 | 0.0029 | 0.0046 | 0.0081 | 0.0118 | 0.0175 | 0.0233 | 48% |
| Tm–Ga | 3.041 | 1 | 0.0031 | 0.0050 | 0.0088 | 0.0129 | 0.0192 | 0.0255 | 66% |
| Tm–Ga | 3.045 | 1 | 0.0030 | 0.0051 | 0.0090 | 0.0131 | 0.0194 | 0.0258 | 63% |
| Tm–Ga | 3.048 | 1 | 0.0031 | 0.0052 | 0.0092 | 0.0134 | 0.0199 | 0.0264 | 63% |
| Tm–Ga | 3.050 | 1 | 0.0031 | 0.0053 | 0.0095 | 0.0139 | 0.0207 | 0.0275 | 64% |
| Tm–Ga | 3.051 | 1 | 0.0029 | 0.0048 | 0.0085 | 0.0124 | 0.0183 | 0.0244 | 46% |
| Tm–Ga | 3.055 | 1 | 0.0028 | 0.0046 | 0.0081 | 0.0118 | 0.0175 | 0.0232 | 47% |
| Tm–Ga | 3.056 | 1 | 0.0030 | 0.0049 | 0.0087 | 0.0127 | 0.0189 | 0.0250 | 45% |
| Tm–Ga | 3.058 | 1 | 0.0029 | 0.0047 | 0.0083 | 0.0120 | 0.0178 | 0.0237 | 42% |
| Tm–Ga | 3.061 | 1 | 0.0028 | 0.0043 | 0.0075 | 0.0109 | 0.0162 | 0.0215 | 45% |
| Tm–Ga | 3.061 | 1 | 0.0027 | 0.0043 | 0.0074 | 0.0108 | 0.0159 | 0.0211 | 45% |
| Tm–Ga | 3.062 | 1 | 0.0031 | 0.0052 | 0.0092 | 0.0134 | 0.0199 | 0.0264 | 59% |
| Tm–Ga | 3.066 | 1 | 0.0028 | 0.0044 | 0.0076 | 0.0111 | 0.0164 | 0.0217 | 45% |
| Tm–Ga | 3.071 | 1 | 0.0031 | 0.0051 | 0.0090 | 0.0132 | 0.0196 | 0.0260 | 48% |
| Tm–Ga | 3.079 | 1 | 0.0029 | 0.0047 | 0.0082 | 0.0119 | 0.0177 | 0.0234 | 46% |
| Tm–Ga | 3.080 | 1 | 0.0028 | 0.0046 | 0.0080 | 0.0117 | 0.0174 | 0.0230 | 43% |
| Tm–Ga | 3.080 | 1 | 0.0029 | 0.0047 | 0.0082 | 0.0120 | 0.0177 | 0.0235 | 47% |
| Tm–Ga | 3.083 | 1 | 0.0029 | 0.0047 | 0.0083 | 0.0122 | 0.0180 | 0.0239 | 41% |
| Tm–Ga | 3.101 | 1 | 0.0029 | 0.0048 | 0.0086 | 0.0125 | 0.0185 | 0.0246 | 38% |
| Tm–Ga | 3.108 | 1 | 0.0032 | 0.0056 | 0.0100 | 0.0147 | 0.0218 | 0.0289 | 35% |
| Tm–Ga | 3.123 | 1 | 0.0032 | 0.0057 | 0.0103 | 0.0151 | 0.0225 | 0.0299 | 34% |
| Tm–Ga | 3.140 | 1 | 0.0031 | 0.0055 | 0.0098 | 0.0144 | 0.0214 | 0.0284 | 32% |
| Tm–Ga | 3.145 | 1 | 0.0032 | 0.0056 | 0.0101 | 0.0149 | 0.0221 | 0.0293 | 32% |
| Tm–Ga | 3.145 | 1 | 0.0032 | 0.0058 | 0.0104 | 0.0153 | 0.0227 | 0.0302 | 33% |
| Tm–Ga | 3.152 | 1 | 0.0034 | 0.0063 | 0.0115 | 0.0170 | 0.0252 | 0.0335 | 30% |
| Tm–Ga | 3.161 | 1 | 0.0033 | 0.0061 | 0.0111 | 0.0164 | 0.0243 | 0.0323 | 27% |
| Tm–Ga | 3.173 | 1 | 0.0034 | 0.0063 | 0.0114 | 0.0168 | 0.0250 | 0.0332 | 25% |
| Tm–Ga | 3.185 | 1 | 0.0037 | 0.0070 | 0.0129 | 0.0189 | 0.0282 | 0.0375 | 30% |
| Tm–Ga | 3.188 | 1 | 0.0036 | 0.0072 | 0.0132 | 0.0194 | 0.0289 | 0.0384 | 27% |
| Tm–Ga | 3.190 | 1 | 0.0033 | 0.0062 | 0.0113 | 0.0166 | 0.0247 | 0.0329 | 27% |
| Tm–Ga | 3.208 | 1 | 0.0034 | 0.0065 | 0.0119 | 0.0174 | 0.0259 | 0.0345 | 23% |
| Tm–Ga | 3.214 | 1 | 0.0034 | 0.0066 | 0.0121 | 0.0178 | 0.0265 | 0.0353 | 23% |
| Tm–Ga | 3.243 | 1 | 0.0036 | 0.0070 | 0.0128 | 0.0189 | 0.0281 | 0.0373 | 17% |
| Tm–Ga | 3.245 | 1 | 0.0037 | 0.0075 | 0.0139 | 0.0205 | 0.0305 | 0.0405 | 19% |
| Tm–Ga | 3.251 | 1 | 0.0038 | 0.0077 | 0.0142 | 0.0210 | 0.0312 | 0.0415 | 15% |
| Tm–Ga | 3.260 | 1 | 0.0036 | 0.0073 | 0.0134 | 0.0198 | 0.0295 | 0.0393 | 15% |
| Tm–Ga | 3.267 | 1 | 0.0036 | 0.0073 | 0.0135 | 0.0200 | 0.0297 | 0.0395 | 16% |
| Tm–Ga | 3.283 | 1 | 0.0036 | 0.0070 | 0.0129 | 0.0191 | 0.0284 | 0.0377 | 16% |
| Tm–Ga | 3.330 | 1 | 0.0037 | 0.0076 | 0.0141 | 0.0208 | 0.0310 | 0.0413 | 10% |
| Tm–Ga | 3.331 | 1 | 0.0037 | 0.0076 | 0.0141 | 0.0208 | 0.0310 | 0.0412 | 9% |
| Tm–Ga | 3.332 | 1 | 0.0037 | 0.0075 | 0.0138 | 0.0204 | 0.0304 | 0.0404 | 10% |
| Tm–Ga | 3.333 | 1 | 0.0037 | 0.0075 | 0.0138 | 0.0204 | 0.0304 | 0.0404 | 8% |
| Tm–Ga | 3.355 | 1 | 0.0038 | 0.0080 | 0.0149 | 0.0220 | 0.0327 | 0.0435 | 7% |
| Tm–Ga | 3.362 | 1 | 0.0040 | 0.0087 | 0.0161 | 0.0239 | 0.0356 | 0.0474 | 5% |
| Tm–Ga | 3.362 | 1 | 0.0040 | 0.0087 | 0.0163 | 0.0241 | 0.0359 | 0.0478 | 3% |
| Tm–Ga | 3.404 | 1 | 0.0039 | 0.0085 | 0.0158 | 0.0234 | 0.0349 | 0.0464 | 3% |
| Tm–Ga | 3.407 | 1 | 0.0040 | 0.0086 | 0.0160 | 0.0236 | 0.0352 | 0.0468 | 2% |
| Tm–Ga | 3.425 | 1 | 0.0040 | 0.0089 | 0.0166 | 0.0245 | 0.0365 | 0.0486 | 1% |
| Tm–Ga | 3.427 | 1 | 0.0040 | 0.0088 | 0.0165 | 0.0244 | 0.0364 | 0.0484 | 1% |
| Tm–Ga | 3.443 | 1 | 0.0052 | 0.0142 | 0.0272 | 0.0405 | 0.0605 | 0.0806 | −9% |
| Tm–Ga | 3.449 | 1 | 0.0053 | 0.0140 | 0.0269 | 0.0400 | 0.0598 | 0.0796 | −7% |
| Tm–Ga | 3.452 | 1 | 0.0050 | 0.0133 | 0.0254 | 0.0378 | 0.0564 | 0.0751 | −6% |
| Tm–Ga | 3.486 | 1 | 0.0052 | 0.0144 | 0.0275 | 0.0410 | 0.0612 | 0.0816 | −10% |
| Tm–Ga | 3.487 | 1 | 0.0041 | 0.0093 | 0.0175 | 0.0259 | 0.0386 | 0.0514 | −3% |
| Tm–Ga | 3.512 | 1 | 0.0056 | 0.0160 | 0.0309 | 0.0460 | 0.0688 | 0.0917 | −13% |
| Tm–Ga | 3.531 | 1 | 0.0041 | 0.0091 | 0.0171 | 0.0253 | 0.0377 | 0.0502 | −2% |
| Tm–Ga | 3.556 | 1 | 0.0041 | 0.0090 | 0.0169 | 0.0250 | 0.0372 | 0.0495 | −2% |
| Tm–Ga | 3.580 | 1 | 0.0053 | 0.0141 | 0.0269 | 0.0401 | 0.0599 | 0.0797 | −14% |
| Tm–Ga | 3.621 | 1 | 0.0040 | 0.0089 | 0.0167 | 0.0248 | 0.0369 | 0.0491 | 0% |
| Tm–Ga | 3.626 | 1 | 0.0058 | 0.0165 | 0.0319 | 0.0475 | 0.0711 | 0.0947 | −21% |
| Tm–Ga | 3.640 | 1 | 0.0058 | 0.0169 | 0.0326 | 0.0485 | 0.0725 | 0.0966 | −19% |
| Tm–Ga | 3.661 | 1 | 0.0059 | 0.0172 | 0.0332 | 0.0495 | 0.0740 | 0.0985 | −22% |
| Tm–Ga | 3.685 | 1 | 0.0056 | 0.0153 | 0.0295 | 0.0438 | 0.0655 | 0.0873 | −21% |
| Tm–Ga | 3.737 | 1 | 0.0059 | 0.0167 | 0.0323 | 0.0481 | 0.0719 | 0.0957 | −25% |
| Tm–Ga | 3.748 | 1 | 0.0056 | 0.0157 | 0.0302 | 0.0449 | 0.0672 | 0.0894 | −20% |
| Ce–Ce | 3.016 | 1 | 0.0034 | 0.0076 | 0.0144 | 0.0213 | 0.0318 | 0.0423 | 21% |
| Ce–Ce | 3.020 | 1 | 0.0036 | 0.0083 | 0.0158 | 0.0234 | 0.0349 | 0.0465 | 21% |
| Ce–Ce | 3.022 | 1 | 0.0033 | 0.0074 | 0.0140 | 0.0207 | 0.0309 | 0.0411 | 24% |
| Ce–Ce | 3.122 | 1 | 0.0036 | 0.0086 | 0.0164 | 0.0244 | 0.0365 | 0.0486 | 18% |
| Ce–Ce | 3.165 | 1 | 0.0036 | 0.0086 | 0.0163 | 0.0242 | 0.0362 | 0.0482 | 22% |
| Ce–Ce | 3.582 | 1 | 0.0029 | 0.0061 | 0.0113 | 0.0168 | 0.0250 | 0.0332 | 28% |
| Ce–Ce | 3.679 | 1 | 0.0035 | 0.0078 | 0.0147 | 0.0218 | 0.0325 | 0.0433 | 43% |
| Ce–Ce | 3.697 | 1 | 0.0034 | 0.0074 | 0.0141 | 0.0208 | 0.0311 | 0.0414 | 40% |
| Ce–Tm | 3.250 | 1 | 0.0024 | 0.0043 | 0.0078 | 0.0115 | 0.0172 | 0.0228 | 50% |
| Ce–Tm | 3.251 | 1 | 0.0023 | 0.0042 | 0.0077 | 0.0114 | 0.0169 | 0.0225 | 50% |
| Ce–Tm | 3.257 | 1 | 0.0023 | 0.0042 | 0.0077 | 0.0114 | 0.0169 | 0.0225 | 51% |
| Ce–Tm | 3.263 | 1 | 0.0024 | 0.0044 | 0.0080 | 0.0117 | 0.0175 | 0.0232 | 52% |
| Ce–Tm | 3.283 | 1 | 0.0023 | 0.0042 | 0.0077 | 0.0113 | 0.0169 | 0.0224 | 54% |
| Ce–Tm | 3.301 | 1 | 0.0023 | 0.0043 | 0.0078 | 0.0115 | 0.0171 | 0.0227 | 53% |
| Ce–Tm | 3.405 | 1 | 0.0023 | 0.0042 | 0.0076 | 0.0111 | 0.0165 | 0.0220 | 39% |
| Ce–Tm | 3.433 | 1 | 0.0026 | 0.0053 | 0.0099 | 0.0146 | 0.0217 | 0.0289 | 50% |
| Ce–Tm | 3.435 | 1 | 0.0023 | 0.0042 | 0.0076 | 0.0112 | 0.0167 | 0.0222 | 39% |
| Ce–Tm | 3.439 | 1 | 0.0023 | 0.0041 | 0.0074 | 0.0110 | 0.0163 | 0.0217 | 38% |
| Ce–Tm | 3.442 | 1 | 0.0022 | 0.0039 | 0.0070 | 0.0102 | 0.0152 | 0.0202 | 40% |
| Ce–Tm | 3.445 | 1 | 0.0027 | 0.0054 | 0.0099 | 0.0147 | 0.0219 | 0.0291 | 48% |
| Ce–Tm | 3.447 | 1 | 0.0022 | 0.0040 | 0.0073 | 0.0107 | 0.0159 | 0.0212 | 38% |
| Ce–Tm | 3.472 | 1 | 0.0022 | 0.0040 | 0.0072 | 0.0105 | 0.0156 | 0.0208 | 36% |
| Ce–Tm | 3.476 | 1 | 0.0023 | 0.0041 | 0.0075 | 0.0110 | 0.0163 | 0.0217 | 37% |
| Ce–Tm | 3.480 | 1 | 0.0025 | 0.0048 | 0.0088 | 0.0131 | 0.0194 | 0.0258 | 34% |
| Ce–Tm | 3.518 | 1 | 0.0024 | 0.0045 | 0.0083 | 0.0123 | 0.0183 | 0.0243 | 39% |
| Ce–Tm | 3.524 | 1 | 0.0025 | 0.0050 | 0.0093 | 0.0137 | 0.0204 | 0.0271 | 39% |
| Ce–Tm | 3.535 | 1 | 0.0024 | 0.0046 | 0.0085 | 0.0125 | 0.0187 | 0.0248 | 37% |
| Ce–Tm | 3.547 | 1 | 0.0024 | 0.0047 | 0.0086 | 0.0126 | 0.0188 | 0.0250 | 38% |
| Ce–Tm | 3.559 | 1 | 0.0025 | 0.0049 | 0.0090 | 0.0133 | 0.0198 | 0.0263 | 38% |
| Ce–Tm | 3.559 | 1 | 0.0027 | 0.0055 | 0.0102 | 0.0151 | 0.0225 | 0.0299 | 39% |
| Ce–Tm | 3.560 | 1 | 0.0026 | 0.0052 | 0.0097 | 0.0144 | 0.0214 | 0.0285 | 36% |
| Ce–Tm | 3.567 | 1 | 0.0026 | 0.0052 | 0.0097 | 0.0143 | 0.0213 | 0.0284 | 38% |
| Ce–Tm | 3.574 | 1 | 0.0029 | 0.0062 | 0.0117 | 0.0173 | 0.0258 | 0.0344 | 43% |
| Ce–Tm | 3.578 | 1 | 0.0028 | 0.0058 | 0.0108 | 0.0159 | 0.0238 | 0.0316 | 32% |
| Ce–Tm | 3.580 | 1 | 0.0027 | 0.0056 | 0.0104 | 0.0154 | 0.0229 | 0.0304 | 39% |
| Ce–Tm | 3.583 | 1 | 0.0027 | 0.0055 | 0.0103 | 0.0153 | 0.0228 | 0.0303 | 36% |
| Ce–Tm | 3.583 | 1 | 0.0026 | 0.0052 | 0.0097 | 0.0143 | 0.0213 | 0.0284 | 41% |
| Ce–Tm | 3.595 | 1 | 0.0027 | 0.0057 | 0.0106 | 0.0156 | 0.0233 | 0.0310 | 33% |
| Ce–Tm | 3.596 | 1 | 0.0026 | 0.0053 | 0.0097 | 0.0144 | 0.0215 | 0.0285 | 31% |
| Ce–Tm | 3.599 | 1 | 0.0027 | 0.0053 | 0.0098 | 0.0144 | 0.0215 | 0.0286 | 37% |
| Ce–Tm | 3.600 | 1 | 0.0027 | 0.0053 | 0.0098 | 0.0145 | 0.0215 | 0.0287 | 35% |
| Ce–Tm | 3.603 | 1 | 0.0029 | 0.0061 | 0.0113 | 0.0168 | 0.0251 | 0.0333 | 34% |
| Ce–Tm | 3.604 | 1 | 0.0026 | 0.0052 | 0.0097 | 0.0143 | 0.0213 | 0.0283 | 38% |
| Ce–Tm | 3.615 | 1 | 0.0026 | 0.0051 | 0.0094 | 0.0138 | 0.0206 | 0.0274 | 31% |
| Ce–Tm | 3.631 | 1 | 0.0028 | 0.0058 | 0.0109 | 0.0161 | 0.0239 | 0.0319 | 30% |
| Ce–Tm | 3.632 | 1 | 0.0027 | 0.0057 | 0.0106 | 0.0157 | 0.0235 | 0.0312 | 36% |
| Ce–Tm | 3.635 | 1 | 0.0027 | 0.0056 | 0.0104 | 0.0154 | 0.0229 | 0.0305 | 32% |
| Ce–Tm | 3.637 | 1 | 0.0027 | 0.0057 | 0.0106 | 0.0157 | 0.0233 | 0.0310 | 35% |
| Ce–Tm | 3.639 | 1 | 0.0027 | 0.0055 | 0.0103 | 0.0153 | 0.0228 | 0.0303 | 31% |
| Ce–Tm | 3.642 | 1 | 0.0030 | 0.0067 | 0.0126 | 0.0187 | 0.0280 | 0.0372 | 39% |
| Ce–Tm | 3.643 | 1 | 0.0028 | 0.0058 | 0.0108 | 0.0160 | 0.0238 | 0.0317 | 35% |
| Ce–Tm | 3.660 | 1 | 0.0026 | 0.0053 | 0.0098 | 0.0145 | 0.0216 | 0.0287 | 33% |
| Ce–Tm | 3.681 | 1 | 0.0027 | 0.0054 | 0.0101 | 0.0149 | 0.0222 | 0.0296 | 30% |
| Ce–Tm | 3.696 | 1 | 0.0028 | 0.0060 | 0.0112 | 0.0166 | 0.0247 | 0.0329 | 26% |
| Ce–Tm | 3.700 | 1 | 0.0029 | 0.0065 | 0.0123 | 0.0182 | 0.0272 | 0.0362 | 26% |
| Ce–Tm | 3.707 | 1 | 0.0029 | 0.0064 | 0.0120 | 0.0178 | 0.0265 | 0.0353 | 26% |
| Tm–Tm | 3.278 | 1 | 0.0020 | 0.0036 | 0.0065 | 0.0095 | 0.0141 | 0.0187 | 59% |
| Tm–Tm | 3.279 | 1 | 0.0020 | 0.0035 | 0.0063 | 0.0093 | 0.0138 | 0.0184 | 59% |
| Tm–Tm | 3.285 | 1 | 0.0021 | 0.0037 | 0.0067 | 0.0099 | 0.0148 | 0.0196 | 60% |
| Tm–Tm | 3.288 | 1 | 0.0021 | 0.0036 | 0.0066 | 0.0097 | 0.0144 | 0.0192 | 59% |
| Tm–Tm | 3.292 | 1 | 0.0021 | 0.0037 | 0.0068 | 0.0100 | 0.0148 | 0.0197 | 59% |
| Tm–Tm | 3.294 | 1 | 0.0021 | 0.0038 | 0.0069 | 0.0101 | 0.0151 | 0.0201 | 59% |
| Tm–Tm | 3.298 | 1 | 0.0021 | 0.0036 | 0.0066 | 0.0097 | 0.0144 | 0.0192 | 60% |
| Tm–Tm | 3.308 | 1 | 0.0021 | 0.0037 | 0.0067 | 0.0099 | 0.0147 | 0.0195 | 58% |
| Tm–Tm | 3.308 | 1 | 0.0020 | 0.0034 | 0.0061 | 0.0090 | 0.0134 | 0.0178 | 47% |
| Tm–Tm | 3.313 | 1 | 0.0021 | 0.0037 | 0.0068 | 0.0100 | 0.0149 | 0.0198 | 58% |
| Tm–Tm | 3.319 | 1 | 0.0021 | 0.0039 | 0.0071 | 0.0104 | 0.0155 | 0.0206 | 56% |
| Tm–Tm | 3.335 | 1 | 0.0021 | 0.0039 | 0.0071 | 0.0105 | 0.0157 | 0.0208 | 56% |
| Tm–Tm | 3.340 | 1 | 0.0021 | 0.0039 | 0.0072 | 0.0105 | 0.0157 | 0.0208 | 54% |
| Tm–Tm | 3.344 | 1 | 0.0019 | 0.0033 | 0.0059 | 0.0087 | 0.0129 | 0.0172 | 45% |
| Tm–Tm | 3.350 | 1 | 0.0019 | 0.0034 | 0.0060 | 0.0089 | 0.0132 | 0.0175 | 45% |
| Tm–Tm | 3.359 | 1 | 0.0022 | 0.0041 | 0.0076 | 0.0112 | 0.0167 | 0.0222 | 57% |
| Tm–Tm | 3.360 | 1 | 0.0022 | 0.0042 | 0.0077 | 0.0113 | 0.0168 | 0.0223 | 57% |
| Tm–Tm | 3.361 | 1 | 0.0020 | 0.0035 | 0.0064 | 0.0094 | 0.0139 | 0.0185 | 44% |
| Tm–Tm | 3.361 | 1 | 0.0020 | 0.0035 | 0.0062 | 0.0092 | 0.0136 | 0.0181 | 43% |
| Tm–Tm | 3.367 | 1 | 0.0022 | 0.0041 | 0.0075 | 0.0111 | 0.0166 | 0.0220 | 57% |
| Tm–Tm | 3.367 | 1 | 0.0022 | 0.0040 | 0.0074 | 0.0109 | 0.0162 | 0.0215 | 54% |
| Tm–Tm | 3.368 | 1 | 0.0022 | 0.0042 | 0.0076 | 0.0113 | 0.0168 | 0.0223 | 57% |
| Tm–Tm | 3.369 | 1 | 0.0020 | 0.0037 | 0.0066 | 0.0097 | 0.0145 | 0.0192 | 43% |
| Tm–Tm | 3.387 | 1 | 0.0022 | 0.0041 | 0.0075 | 0.0110 | 0.0164 | 0.0218 | 55% |
| Tm–Tm | 3.387 | 1 | 0.0022 | 0.0041 | 0.0076 | 0.0112 | 0.0167 | 0.0221 | 55% |
| Tm–Tm | 3.396 | 1 | 0.0022 | 0.0043 | 0.0079 | 0.0117 | 0.0174 | 0.0232 | 48% |
| Tm–Tm | 3.405 | 1 | 0.0022 | 0.0042 | 0.0077 | 0.0114 | 0.0170 | 0.0226 | 52% |
| Tm–Tm | 3.406 | 1 | 0.0022 | 0.0042 | 0.0078 | 0.0115 | 0.0171 | 0.0227 | 52% |
| Tm–Tm | 3.417 | 1 | 0.0024 | 0.0047 | 0.0088 | 0.0130 | 0.0193 | 0.0257 | 50% |
| Tm–Tm | 3.418 | 1 | 0.0022 | 0.0042 | 0.0078 | 0.0114 | 0.0170 | 0.0226 | 46% |
| Tm–Tm | 3.424 | 1 | 0.0023 | 0.0044 | 0.0082 | 0.0121 | 0.0180 | 0.0240 | 47% |
| Tm–Tm | 3.432 | 1 | 0.0022 | 0.0041 | 0.0075 | 0.0111 | 0.0165 | 0.0220 | 47% |
| Tm–Tm | 3.433 | 1 | 0.0023 | 0.0044 | 0.0081 | 0.0119 | 0.0177 | 0.0236 | 44% |
| Tm–Tm | 3.437 | 1 | 0.0022 | 0.0042 | 0.0077 | 0.0113 | 0.0168 | 0.0224 | 45% |
| Tm–Tm | 3.439 | 1 | 0.0023 | 0.0046 | 0.0085 | 0.0126 | 0.0188 | 0.0250 | 46% |
| Tm–Tm | 3.440 | 1 | 0.0022 | 0.0042 | 0.0077 | 0.0113 | 0.0168 | 0.0224 | 45% |
| Tm–Tm | 3.449 | 1 | 0.0025 | 0.0052 | 0.0097 | 0.0143 | 0.0214 | 0.0284 | 48% |
| Tm–Tm | 3.453 | 1 | 0.0024 | 0.0047 | 0.0088 | 0.0129 | 0.0193 | 0.0257 | 44% |
| Tm–Tm | 3.454 | 1 | 0.0024 | 0.0047 | 0.0086 | 0.0127 | 0.0190 | 0.0252 | 46% |
| Tm–Tm | 3.459 | 1 | 0.0022 | 0.0042 | 0.0077 | 0.0114 | 0.0169 | 0.0225 | 38% |
| Tm–Tm | 3.462 | 1 | 0.0022 | 0.0043 | 0.0078 | 0.0116 | 0.0172 | 0.0229 | 43% |
| Tm–Tm | 3.462 | 1 | 0.0023 | 0.0046 | 0.0085 | 0.0126 | 0.0187 | 0.0249 | 45% |
| Tm–Tm | 3.463 | 1 | 0.0022 | 0.0043 | 0.0079 | 0.0117 | 0.0174 | 0.0231 | 44% |
| Tm–Tm | 3.463 | 1 | 0.0025 | 0.0052 | 0.0098 | 0.0144 | 0.0215 | 0.0286 | 46% |
| Tm–Tm | 3.466 | 1 | 0.0022 | 0.0043 | 0.0080 | 0.0118 | 0.0176 | 0.0233 | 43% |
| Tm–Tm | 3.470 | 1 | 0.0025 | 0.0052 | 0.0098 | 0.0145 | 0.0216 | 0.0288 | 46% |
| Tm–Tm | 3.473 | 1 | 0.0026 | 0.0055 | 0.0104 | 0.0153 | 0.0229 | 0.0304 | 42% |
| Tm–Tm | 3.475 | 1 | 0.0024 | 0.0047 | 0.0087 | 0.0129 | 0.0192 | 0.0256 | 41% |
| Tm–Tm | 3.476 | 1 | 0.0025 | 0.0050 | 0.0092 | 0.0137 | 0.0204 | 0.0271 | 41% |
| Tm–Tm | 3.488 | 1 | 0.0025 | 0.0055 | 0.0103 | 0.0153 | 0.0228 | 0.0303 | 49% |
| Tm–Tm | 3.492 | 1 | 0.0024 | 0.0049 | 0.0091 | 0.0135 | 0.0201 | 0.0267 | 37% |
| Tm–Tm | 3.493 | 1 | 0.0025 | 0.0050 | 0.0094 | 0.0138 | 0.0206 | 0.0274 | 44% |
| Tm–Tm | 3.494 | 1 | 0.0026 | 0.0056 | 0.0105 | 0.0156 | 0.0232 | 0.0309 | 47% |
| Tm–Tm | 3.499 | 1 | 0.0023 | 0.0045 | 0.0084 | 0.0123 | 0.0184 | 0.0244 | 41% |
| Tm–Tm | 3.500 | 1 | 0.0022 | 0.0043 | 0.0079 | 0.0117 | 0.0174 | 0.0231 | 36% |
| Tm–Tm | 3.502 | 1 | 0.0023 | 0.0045 | 0.0083 | 0.0123 | 0.0183 | 0.0244 | 40% |
| Tm–Tm | 3.513 | 1 | 0.0024 | 0.0048 | 0.0089 | 0.0131 | 0.0196 | 0.0261 | 39% |
| Tm–Tm | 3.514 | 1 | 0.0024 | 0.0048 | 0.0090 | 0.0133 | 0.0198 | 0.0263 | 38% |
| Tm–Tm | 3.531 | 1 | 0.0025 | 0.0052 | 0.0097 | 0.0144 | 0.0214 | 0.0285 | 36% |
| Tm–Tm | 3.532 | 1 | 0.0026 | 0.0059 | 0.0111 | 0.0164 | 0.0245 | 0.0325 | 47% |
| Tm–Tm | 3.536 | 1 | 0.0024 | 0.0048 | 0.0089 | 0.0132 | 0.0197 | 0.0262 | 35% |
| Tm–Tm | 3.539 | 1 | 0.0024 | 0.0048 | 0.0090 | 0.0133 | 0.0198 | 0.0263 | 36% |
| Tm–Tm | 3.541 | 1 | 0.0025 | 0.0051 | 0.0096 | 0.0142 | 0.0211 | 0.0281 | 35% |
| Tm–Tm | 3.542 | 1 | 0.0024 | 0.0049 | 0.0091 | 0.0134 | 0.0200 | 0.0266 | 37% |
| Tm–Tm | 3.542 | 1 | 0.0026 | 0.0059 | 0.0111 | 0.0165 | 0.0247 | 0.0328 | 46% |
| Tm–Tm | 3.544 | 1 | 0.0024 | 0.0049 | 0.0092 | 0.0136 | 0.0202 | 0.0269 | 38% |
| Tm–Tm | 3.549 | 1 | 0.0025 | 0.0051 | 0.0094 | 0.0140 | 0.0208 | 0.0277 | 34% |
| Tm–Tm | 3.556 | 1 | 0.0027 | 0.0060 | 0.0114 | 0.0169 | 0.0252 | 0.0335 | 43% |
| Tm–Tm | 3.581 | 1 | 0.0025 | 0.0054 | 0.0100 | 0.0148 | 0.0221 | 0.0294 | 32% |
| Tm–Tm | 3.603 | 1 | 0.0026 | 0.0056 | 0.0105 | 0.0156 | 0.0232 | 0.0309 | 31% |
| Tm–Tm | 3.610 | 1 | 0.0028 | 0.0065 | 0.0124 | 0.0184 | 0.0275 | 0.0365 | 38% |
| Tm–Tm | 3.611 | 1 | 0.0026 | 0.0057 | 0.0108 | 0.0159 | 0.0238 | 0.0316 | 31% |

Where a shell is narrow, a measurement sees its thermal σ² and the static variance of its lengths added together. By kind, and split at any gap of over 0.2 Å, these are:

| Pair | Contacts in the primitive cell | Mean length (Å) | Static variance (Å²) | Thermal σ² at 20 K (Å²) | At 300 K | Range of lengths (Å) | Range of σ² at 300 K |
| --- | --- | --- | --- | --- | --- | --- | --- |
| Ce–Ga | 40 | 3.242 | 0.0286 | 0.0033 | 0.0151 | 3.061 to 3.543 | 0.0088 to 0.0342 |
| Tm–Ga | 120 | 3.149 | 0.0435 | 0.0033 | 0.0166 | 2.898 to 3.748 | 0.0070 to 0.0495 |
| Ce–Ce from 3.02 Å | 5 | 3.069 | 0.0039 | 0.0035 | 0.0228 | 3.016 to 3.165 | 0.0207 to 0.0244 |
| Ce–Ce from 3.58 Å | 3 | 3.653 | 0.0026 | 0.0033 | 0.0198 | 3.582 to 3.697 | 0.0168 to 0.0218 |
| Ce–Tm | 48 | 3.530 | 0.0156 | 0.0026 | 0.0140 | 3.250 to 3.707 | 0.0102 to 0.0187 |
| Tm–Tm | 72 | 3.435 | 0.0079 | 0.0023 | 0.0123 | 3.278 to 3.611 | 0.0087 to 0.0184 |

### Pair distribution

Every pair within 13.5 Å adds a Gaussian of variance σ² at its distance. With ρᵢⱼ(r) the pairs of two elements per Å and per atom, each counted from both of its atoms, ρ the atoms per Å³ and w an element's weight, G(r) = Σ wᵢ·wⱼ·ρᵢⱼ(r)/(⟨w⟩²·r) − 4πr·ρ. Here ρ = 1/24.678. For X-rays w is taken as the atomic number, and for neutrons it is the natural element's scattering length in pymatgen's table. At 300 K, in 1/Å²:

| r (Å) | X-rays | neutrons |
| --- | --- | --- |
| 1.20 | −0.61 | −0.61 |
| 1.30 | −0.66 | −0.66 |
| 1.40 | −0.71 | −0.71 |
| 1.50 | −0.76 | −0.76 |
| 1.60 | −0.81 | −0.81 |
| 1.70 | −0.87 | −0.87 |
| 1.80 | −0.92 | −0.92 |
| 1.90 | −0.97 | −0.97 |
| 2.00 | −1.02 | −1.02 |
| 2.10 | −1.07 | −1.07 |
| 2.20 | −1.12 | −1.12 |
| 2.30 | −1.17 | −1.17 |
| 2.40 | −1.22 | −1.22 |
| 2.50 | −1.27 | −1.27 |
| 2.60 | −1.32 | −1.32 |
| 2.70 | −1.32 | −1.30 |
| 2.80 | −0.91 | −0.68 |
| 2.90 | 0.52 | 1.48 |
| 3.00 | 2.01 | 3.63 |
| 3.10 | 2.05 | 3.36 |
| 3.20 | 1.98 | 2.30 |
| 3.30 | 3.11 | 2.40 |
| 3.40 | 4.21 | 2.83 |
| 3.50 | 3.98 | 2.45 |
| 3.60 | 2.35 | 1.17 |
| 3.70 | 0.35 | −0.25 |
| 3.80 | −1.04 | −1.15 |
| 3.90 | −1.65 | −1.48 |
| 4.00 | −1.81 | −1.47 |
| 4.10 | −1.80 | −1.34 |
| 4.20 | −1.67 | −1.19 |
| 4.30 | −1.45 | −1.09 |
| 4.40 | −1.20 | −1.08 |
| 4.50 | −1.01 | −1.13 |
| 4.60 | −0.79 | −1.04 |
| 4.70 | −0.44 | −0.65 |
| 4.80 | −0.18 | −0.27 |
| 4.90 | −0.39 | −0.39 |
| 5.00 | −0.90 | −0.86 |
| 5.10 | −1.18 | −1.15 |
| 5.20 | −0.92 | −0.98 |
| 5.30 | −0.30 | −0.41 |
| 5.40 | 0.19 | 0.23 |
| 5.50 | 0.36 | 0.80 |
| 5.60 | 0.55 | 1.35 |
| 5.70 | 1.09 | 1.77 |
| 5.80 | 2.00 | 2.01 |
| 5.90 | 2.82 | 2.12 |
| 6.00 | 2.71 | 1.86 |
| 6.10 | 1.62 | 1.18 |
| 6.20 | 0.41 | 0.50 |
| 6.30 | −0.24 | 0.17 |
| 6.40 | −0.23 | 0.23 |
| 6.50 | 0.15 | 0.41 |
| 6.60 | 0.37 | 0.31 |
| 6.70 | 0.14 | −0.18 |
| 6.80 | −0.48 | −0.89 |
| 6.90 | −1.27 | −1.64 |
| 7.00 | −2.01 | −2.22 |
| 7.10 | −2.44 | −2.50 |
| 7.20 | −2.42 | −2.35 |
| 7.30 | −1.89 | −1.69 |
| 7.40 | −0.91 | −0.67 |
| 7.50 | 0.26 | 0.30 |
| 7.60 | 1.11 | 0.78 |
| 7.70 | 1.12 | 0.67 |
| 7.80 | 0.42 | 0.29 |
| 7.90 | −0.11 | 0.27 |
| 8.00 | 0.09 | 0.80 |

### Kinetic energies and isotopes

An atom's kinetic energy K is half of its share of every mode's energy, and its mean force constant is its mass times its mean square angular frequency. K exceeds the classical 3kT/2 by an amount that, when hot, goes as the force constant over the mass, so among one element's sites the stiffest draws the heavy isotopes most. Modes too soft to count elsewhere are given their classical energy here. For a nominal isotope one unit heavier than the element's mean mass m, whether or not it has one, ln β = (K/kT − 3/2)/(m + 1), to first order in the mass. For the first site below at 300 K that is (40.185/25.852 − 1.5)/(69.72 + 1) = 0.77×10⁻³. Between two phases at equilibrium the difference of their 1000 ln β is the vibrational part of the fractionation, per thousand. In the heaviest elements the nucleus's size matters more.

| Element | Atoms | Nearest neighbour (Å) | K at 20 K (meV) | K at 300 K | K at 600 K | Force constant (N/m) | 1000 ln β at 300 K | At 600 K |
| --- | --- | --- | --- | --- | --- | --- | --- | --- |
| Ga | 1 | 2.943 | 12.407 | 40.185 | 78.264 | 78 | 0.77 | 0.19 |
| Ga | 1 | 2.918 | 12.062 | 40.099 | 78.220 | 74 | 0.72 | 0.18 |
| Ga | 1 | 2.975 | 12.012 | 40.081 | 78.211 | 73 | 0.71 | 0.18 |
| Ga | 1 | 2.898 | 12.573 | 40.225 | 78.285 | 81 | 0.79 | 0.20 |
| Ga | 1 | 2.939 | 12.135 | 40.124 | 78.233 | 75 | 0.74 | 0.19 |
| Ga | 1 | 2.991 | 11.880 | 40.065 | 78.203 | 72 | 0.70 | 0.18 |
| Ga | 1 | 2.971 | 12.118 | 40.100 | 78.221 | 74 | 0.72 | 0.18 |
| Ga | 1 | 2.958 | 12.162 | 40.127 | 78.235 | 75 | 0.74 | 0.19 |
| Ga | 1 | 2.981 | 12.120 | 40.111 | 78.227 | 74 | 0.73 | 0.18 |
| Ga | 1 | 2.919 | 11.872 | 40.068 | 78.205 | 72 | 0.71 | 0.18 |
| Ga | 1 | 2.992 | 11.928 | 40.070 | 78.206 | 72 | 0.71 | 0.18 |
| Ga | 1 | 2.919 | 11.617 | 40.010 | 78.175 | 69 | 0.67 | 0.17 |
| Ga | 1 | 2.978 | 12.029 | 40.089 | 78.215 | 73 | 0.72 | 0.18 |
| Ga | 1 | 2.979 | 12.136 | 40.115 | 78.229 | 75 | 0.73 | 0.18 |
| Ga | 1 | 2.994 | 11.960 | 40.068 | 78.205 | 72 | 0.71 | 0.18 |
| Ga | 1 | 2.953 | 12.151 | 40.125 | 78.234 | 75 | 0.74 | 0.19 |
| Ce | 1 | 3.022 | 7.827 | 39.372 | 77.854 | 66 | 0.16 | 0.04 |
| Ce | 1 | 3.022 | 8.568 | 39.464 | 77.900 | 77 | 0.19 | 0.05 |
| Ce | 1 | 3.016 | 7.741 | 39.350 | 77.843 | 64 | 0.16 | 0.04 |
| Ce | 1 | 3.016 | 7.942 | 39.359 | 77.848 | 65 | 0.16 | 0.04 |
| Ce | 1 | 3.126 | 8.276 | 39.418 | 77.877 | 71 | 0.18 | 0.04 |
| Ce | 1 | 3.020 | 7.624 | 39.336 | 77.836 | 62 | 0.15 | 0.04 |
| Ce | 1 | 3.061 | 8.613 | 39.472 | 77.904 | 77 | 0.19 | 0.05 |
| Ce | 1 | 3.082 | 7.171 | 39.273 | 77.804 | 55 | 0.14 | 0.03 |
| Tm | 1 | 2.898 | 8.408 | 39.475 | 77.906 | 94 | 0.16 | 0.04 |
| Tm | 1 | 2.996 | 8.216 | 39.405 | 77.871 | 84 | 0.14 | 0.04 |
| Tm | 1 | 2.997 | 8.202 | 39.410 | 77.873 | 85 | 0.14 | 0.04 |
| Tm | 1 | 2.978 | 7.752 | 39.356 | 77.846 | 78 | 0.13 | 0.03 |
| Tm | 1 | 2.989 | 8.158 | 39.399 | 77.868 | 84 | 0.14 | 0.04 |
| Tm | 1 | 2.918 | 8.152 | 39.429 | 77.883 | 88 | 0.15 | 0.04 |
| Tm | 1 | 3.016 | 8.308 | 39.419 | 77.878 | 86 | 0.15 | 0.04 |
| Tm | 1 | 2.997 | 7.974 | 39.389 | 77.863 | 82 | 0.14 | 0.03 |
| Tm | 1 | 2.939 | 8.046 | 39.416 | 77.877 | 86 | 0.15 | 0.04 |
| Tm | 1 | 3.019 | 7.912 | 39.358 | 77.847 | 78 | 0.13 | 0.03 |
| Tm | 1 | 3.062 | 7.004 | 39.238 | 77.787 | 62 | 0.10 | 0.03 |
| Tm | 1 | 2.919 | 8.140 | 39.432 | 77.884 | 88 | 0.15 | 0.04 |
| Tm | 1 | 2.992 | 8.258 | 39.412 | 77.874 | 85 | 0.14 | 0.04 |
| Tm | 1 | 3.000 | 8.212 | 39.411 | 77.874 | 85 | 0.14 | 0.04 |
| Tm | 1 | 3.031 | 7.729 | 39.353 | 77.844 | 77 | 0.13 | 0.03 |
| Tm | 1 | 2.971 | 7.597 | 39.329 | 77.832 | 74 | 0.13 | 0.03 |
| Tm | 1 | 3.016 | 7.901 | 39.362 | 77.849 | 79 | 0.13 | 0.03 |
| Tm | 1 | 3.000 | 8.404 | 39.435 | 77.886 | 88 | 0.15 | 0.04 |
| Tm | 1 | 2.919 | 8.119 | 39.426 | 77.881 | 87 | 0.15 | 0.04 |
| Tm | 1 | 3.028 | 7.924 | 39.361 | 77.848 | 78 | 0.13 | 0.03 |
| Tm | 1 | 3.015 | 7.795 | 39.345 | 77.840 | 76 | 0.13 | 0.03 |
| Tm | 1 | 2.994 | 7.990 | 39.392 | 77.864 | 83 | 0.14 | 0.04 |
| Tm | 1 | 2.960 | 7.932 | 39.390 | 77.863 | 82 | 0.14 | 0.03 |
| Tm | 1 | 2.989 | 8.286 | 39.419 | 77.877 | 86 | 0.15 | 0.04 |

## Limits

As a test, six supercells were drawn from the harmonic phonons' own distribution of displacements, with zero-point motion. This is the rms force that the harmonic constants miss in them, as a share of the whole, at the first of 100, 300 and 600 K where it passes 40%. The test's supercell is smaller than the phonons', and has harmonic constants of its own. A large share need not shift an element's mean frequency much.

| T (K) | All atoms of ordering F1-1 | Ga | Ce | Tm |
| --- | --- | --- | --- | --- |
| 600 | 34% | 34% | 45% | 30% |

| T (K) | All atoms of ordering F1-50 | Tm | Ce | Ga |
| --- | --- | --- | --- | --- |
| 600 | 33% | 31% | 40% | 33% |

The motion is harmonic, so the peaks are symmetric. These values have no error bar of their own. The potential has no spins, so magnetic order, its heat capacity and its coupling to the lattice are left out. For Ce in ordering F1-1 45% of the rms force isn't harmonic at 600 K, so that element's motion is rough from there. For Ce in ordering F1-50 40% of the rms force isn't harmonic at 600 K, so that element's motion is rough from there.
